# Bound pairs of defects: TbPrHf2F14, polymorph S42

The nominal charges in TbPrHf2F14 are Tb +3, Pr +3, Hf +4 and F -1.

Defects of opposite charge attract, and two antisites that undo each other can sit side by side. So the cheapest neutral exchanges or pairs of vacancies were put in one cell and relaxed, the first on its chosen site and the second on the nearest site of its kind. A vacancy near its own interstitial wasn't tried. Such a pair may heal, but where it doesn't it can be much cheaper than the two apart. Such a cell is neutral, but its dipole still meets its images. That is taken away as for two point charges, of the size that the two have when apart, in the static permittivity, and half of it joins the error bar, taken at their nominal charges if those are larger.

The supercell of 108 atoms, the settings of VASP's r²SCAN+rVV10, the formation energy and the crystal's chemical potentials are those of the native point defects. There the perfect cell's energy was −1601.5765 eV, and HSE06's band edges gave E_v = −2.891 eV and a gap of 9.17 eV.

## The Pr-on-Tb antisite with the Tb-on-Pr antisite

The two sites are 4.31 Å apart in the perfect crystal. VASP printed this energy after each step of the relaxation, in eV, and then these last iterations.

```
   1 F= -.16005010E+04 E0= -.16005010E+04  d E =-.195047E-19
   1 F= -.16011883E+04 E0= -.16011883E+04  d E =-.160119E+04
   2 F= -.16013516E+04 E0= -.16013516E+04  d E =-.160135E+04
   3 F= -.16014065E+04 E0= -.16014065E+04  d E =-.160141E+04
   4 F= -.16014246E+04 E0= -.16014246E+04  d E =-.160142E+04
   5 F= -.16014308E+04 E0= -.16014308E+04  d E =-.160143E+04
   6 F= -.16014341E+04 E0= -.16014341E+04  d E =-.160143E+04
   7 F= -.16014367E+04 E0= -.16014367E+04  d E =-.160144E+04
   8 F= -.16005256E+04 E0= -.16005256E+04  d E =-.160053E+04
   9 F= -.16014341E+04 E0= -.16014341E+04  d E =-.160143E+04
  10 F= -.16014360E+04 E0= -.16014360E+04  d E =-.160144E+04
  11 F= -.16003590E+04 E0= -.16003590E+04  d E =-.160036E+04
  12 F= -.16014302E+04 E0= -.16014302E+04  d E =-.160143E+04
   1 F= -.16014309E+04 E0= -.16014309E+04  d E =-.448570E-20

       N       E                     dE             d eps       ncg     rms          rms(c)
DAV:   1    -0.160143092358E+04   -0.16014E+04   -0.22709E-05   488   0.928E-03    0.490E-03
DAV:   2    -0.160143092554E+04   -0.19544E-05   -0.45049E-06   488   0.401E-03    0.581E-03
DAV:   3    -0.160143092575E+04   -0.20745E-06   -0.17286E-06   488   0.247E-03
   1 F= -.16014309E+04 E0= -.16014309E+04  d E =-.448570E-20

  free  energy   TOTEN  =     -1601.43092575 eV
  energy  without entropy=    -1601.43092575  energy(sigma->0) =    -1601.43092575
```

With the other k-point the same atoms gave this.

```
   1 F= -.16014189E+04 E0= -.16014189E+04  d E =-.604950E-18
```

Among the native defects, the two relaxed states gave these values.

| State | E_defect − E_perfect (eV) | Far atoms' constant (V) | E_corr (eV) | E_f against the pure elements, at E_F = 0 (eV) |
|---|---|---|---|---|
| Pr-on-Tb antisite at 0 | 2.140 | 0.000 | 0.000 | 0.34 |
| Tb-on-Pr antisite at 0 | −2.058 | 0.000 | 0.000 | −0.26 |

The pair's cell lies −1601.4309 − (−1601.5765) = 0.146 eV from the perfect one, and its largest force ended at 0.119 eV/Å. The relaxation and the second sampling of k took 49 min of wall time on 16 CPU cores. Far apart the two are cheapest at charges 0 and 0, where they cost (2.140) + (0.000) + (−2.058) + (0.000) = 0.082 eV, counting each one's difference and its correction. Their binding energy is 0.082 − (0.146) = −0.06 ± 0.02 eV, where a positive value means that they attract. The error bar covers the k-points, the corrections and the three relaxations, and leaves out strain between images and the functional. An exchange adds and removes nothing, so the pair costs 0.15 eV under any conditions.

## The Hf-on-Tb antisite with the Tb-on-Hf antisite

The two sites are 3.74 Å apart in the perfect crystal. VASP printed this energy after each step of the relaxation, in eV, and then these last iterations.

```
   1 F= -.15963738E+04 E0= -.15963738E+04  d E =-.289857E-24
   1 F= -.15997786E+04 E0= -.15997786E+04  d E =-.159978E+04
   2 F= -.15996737E+04 E0= -.15996737E+04  d E =-.159967E+04
   3 F= -.16002923E+04 E0= -.16002923E+04  d E =-.160029E+04
   4 F= -.16004064E+04 E0= -.16004064E+04  d E =-.160041E+04
   5 F= -.16004319E+04 E0= -.16004319E+04  d E =-.160043E+04
   6 F= -.16004515E+04 E0= -.16004515E+04  d E =-.160045E+04
   7 F= -.16004562E+04 E0= -.16004562E+04  d E =-.160046E+04
   8 F= -.16004841E+04 E0= -.16004841E+04  d E =-.160048E+04
   9 F= -.16004931E+04 E0= -.16004931E+04  d E =-.160049E+04
  10 F= -.16004506E+04 E0= -.16004506E+04  d E =-.160045E+04
  11 F= -.16005027E+04 E0= -.16005027E+04  d E =-.160050E+04
  12 F= -.16004893E+04 E0= -.16004893E+04  d E =-.160049E+04
  13 F= -.16005055E+04 E0= -.16005055E+04  d E =-.160051E+04
  14 F= -.16005066E+04 E0= -.16005066E+04  d E =-.160051E+04
  15 F= -.16004691E+04 E0= -.16004691E+04  d E =-.160047E+04
  16 F= -.16005072E+04 E0= -.16005072E+04  d E =-.160051E+04
  17 F= -.16005054E+04 E0= -.16005054E+04  d E =-.160051E+04
  18 F= -.16005044E+04 E0= -.16005044E+04  d E =-.160050E+04
   1 F= -.16005049E+04 E0= -.16005049E+04  d E =-.635603E-35

       N       E                     dE             d eps       ncg     rms          rms(c)
DAV:   1    -0.160050488605E+04   -0.16005E+04   -0.64563E-06   464   0.378E-03    0.370E-03
DAV:   2    -0.160050488566E+04    0.39690E-06   -0.11641E-06   440   0.198E-03    0.400E-03
DAV:   3    -0.160050488579E+04   -0.13376E-06   -0.43171E-07   440   0.114E-03
   1 F= -.16005049E+04 E0= -.16005049E+04  d E =-.635603E-35

  free  energy   TOTEN  =     -1600.50488579 eV
  energy  without entropy=    -1600.50488579  energy(sigma->0) =    -1600.50488579
```

With the other k-point the same atoms gave this.

```
   1 F= -.16004906E+04 E0= -.16004906E+04  d E =-.404096E-14
```

Among the native defects, the two relaxed states gave these values.

| State | E_defect − E_perfect (eV) | Far atoms' constant (V) | E_corr (eV) | E_f against the pure elements, at E_F = 0 (eV) |
|---|---|---|---|---|
| Hf-on-Tb antisite at +1 | −15.208 | 0.050 | 0.141 | −3.96 |
| Tb-on-Hf antisite at −1 | 16.264 | −0.020 | 0.170 | 5.32 |

The pair's cell lies −1600.5049 − (−1601.5765) = 1.072 eV from the perfect one, and its largest force ended at 0.061 eV/Å. The relaxation and the second sampling of k took 59 min of wall time on 16 CPU cores. Far apart the two are cheapest at charges +1 and −1, where they cost (−15.208) + (0.141) + (16.264) + (0.170) = 1.367 eV, counting each one's difference and its correction. Two such point charges attract by 0.442 eV among their images and by 0.414 eV alone, so +0.028 eV is added to the pair's cell. Their binding energy is 1.367 − (1.100) = 0.27 ± 0.09 eV, where a positive value means that they attract. The error bar covers the k-points, the corrections and the three relaxations, and leaves out strain between images and the functional. An exchange adds and removes nothing, so the pair costs 1.10 eV under any conditions.

## The Hf-on-Pr antisite with the Pr-on-Hf antisite

The two sites are 3.79 Å apart in the perfect crystal. VASP printed this energy after each step of the relaxation, in eV, and then these last iterations.

```
   1 F= -.15907936E+04 E0= -.15907936E+04  d E =-.648970E-32
   1 F= -.15977401E+04 E0= -.15977401E+04  d E =-.159774E+04
   2 F= -.15994640E+04 E0= -.15994640E+04  d E =-.159946E+04
   3 F= -.15996734E+04 E0= -.15996734E+04  d E =-.159967E+04
   4 F= -.15998151E+04 E0= -.15998151E+04  d E =-.159982E+04
   5 F= -.15998940E+04 E0= -.15998940E+04  d E =-.159989E+04
   6 F= -.15999661E+04 E0= -.15999661E+04  d E =-.159997E+04
   7 F= -.15999831E+04 E0= -.15999831E+04  d E =-.159998E+04
   8 F= -.15999920E+04 E0= -.15999920E+04  d E =-.159999E+04
   9 F= -.15999956E+04 E0= -.15999956E+04  d E =-.160000E+04
  10 F= -.15999644E+04 E0= -.15999644E+04  d E =-.159996E+04
  11 F= -.16000021E+04 E0= -.16000021E+04  d E =-.160000E+04
  12 F= -.16000045E+04 E0= -.16000045E+04  d E =-.160000E+04
  13 F= -.15998345E+04 E0= -.15998345E+04  d E =-.159983E+04
  14 F= -.16000016E+04 E0= -.16000016E+04  d E =-.160000E+04
  15 F= -.15999951E+04 E0= -.15999951E+04  d E =-.160000E+04
  16 F= -.16000022E+04 E0= -.16000022E+04  d E =-.160000E+04
  17 F= -.15993385E+04 E0= -.15993385E+04  d E =-.159934E+04
  18 F= -.16000019E+04 E0= -.16000019E+04  d E =-.160000E+04
   1 F= -.16000032E+04 E0= -.16000032E+04  d E =-.836295E-11

       N       E                     dE             d eps       ncg     rms          rms(c)
DAV:   1    -0.160000315574E+04   -0.16000E+04   -0.11491E-04   488   0.220E-02    0.142E-02
DAV:   2    -0.160000315117E+04    0.45687E-05   -0.23331E-05   488   0.963E-03    0.168E-02
DAV:   3    -0.160000315232E+04   -0.11489E-05   -0.51999E-06   488   0.411E-03
   1 F= -.16000032E+04 E0= -.16000032E+04  d E =-.836295E-11

  free  energy   TOTEN  =     -1600.00315232 eV
  energy  without entropy=    -1600.00315232  energy(sigma->0) =    -1600.00315232
```

With the other k-point the same atoms gave this.

```
   1 F= -.15999896E+04 E0= -.15999896E+04  d E =-.599495E-19
```

Among the native defects, the two relaxed states gave these values.

| State | E_defect − E_perfect (eV) | Far atoms' constant (V) | E_corr (eV) | E_f against the pure elements, at E_F = 0 (eV) |
|---|---|---|---|---|
| Hf-on-Pr antisite at +1 | −17.123 | 0.097 | 0.093 | −4.12 |
| Pr-on-Hf antisite at −1 | 18.793 | −0.037 | 0.153 | 6.04 |

The pair's cell lies −1600.0032 − (−1601.5765) = 1.573 eV from the perfect one, and its largest force ended at 0.180 eV/Å. The relaxation and the second sampling of k took 41 min of wall time on 16 CPU cores. Far apart the two are cheapest at charges +1 and −1, where they cost (−17.123) + (0.093) + (18.793) + (0.153) = 1.916 eV, counting each one's difference and its correction. Two such point charges attract by 0.437 eV among their images and by 0.408 eV alone, so +0.029 eV is added to the pair's cell. Their binding energy is 1.916 − (1.602) = 0.31 ± 0.10 eV, where a positive value means that they attract. The error bar covers the k-points, the corrections and the three relaxations, and leaves out strain between images and the functional. An exchange adds and removes nothing, so the pair costs 1.60 eV under any conditions.

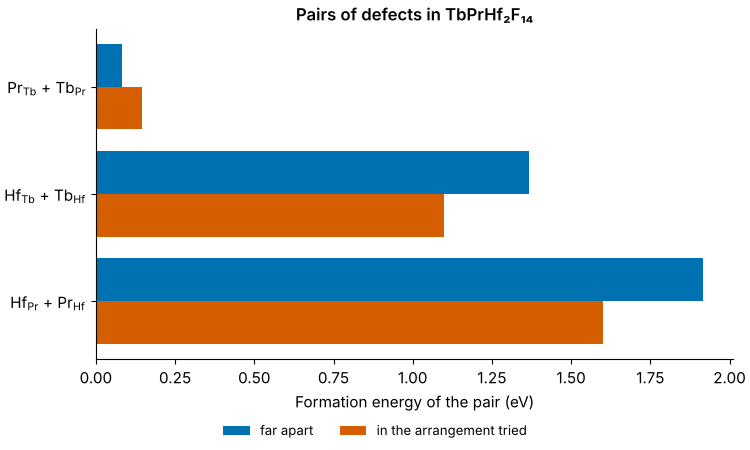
Each neutral pair's formation energy with its two defects far apart, and with the second on the nearest site of its kind to the first one's chosen site, which needn't be the closest pair in the crystal. The difference is their binding energy. A subscript is the site.

One arrangement of each pair was tried: the first defect on its chosen site, and the second on the nearest to that, which needn't be its own best. Another may bind more strongly.
